# Local structure and the atoms' vibrations: NaB4SbF16, polymorph S81

The nominal charges in NaB4SbF16 are Na +1, B +3, Sb +3 and F -1.

The phonons here are calculated in the learned interatomic potential that was used for the structure search.

Total scattering and X-ray absorption fine structure see distances between atoms, blurred by vibration. Neighbours tend to move together, so the blur is less than their separate motions would give. For two atoms joined by the unit vector d, the mean square relative displacement is σ² = d·U₁·d + d·U₂·d − 2⟨(d·u₁)(d·u₂)⟩, where U is an atom's own mean square displacement and the last term is summed over all the phonons with their phases.

## Polymorph S81

The phonons are the learned potential's, from a supercell of 3300 atoms and a mesh of 8×8×6 wave vectors. Distances are those of its static structure, with no thermal expansion.

### Near contacts

Each row is a set of contacts that symmetry makes equal, in the first shell of its two elements. Two elements are listed if their shortest distance is within 1.25 times the larger of their nearest-neighbour distances. A shell ends at the widest gap in their distances that begins within 1.35 times the shortest. σ² is in Å². The last column is the share of the two atoms' separate motion at 300 K that their moving together removes.

| Pair | Length (Å) | In the primitive cell | σ² at 20 K | σ² at 100 K | σ² at 200 K | σ² at 300 K | σ² at 450 K | σ² at 600 K | Correlation |
| --- | --- | --- | --- | --- | --- | --- | --- | --- | --- |
| B–F | 1.344 | 2 | 0.0021 | 0.0021 | 0.0021 | 0.0021 | 0.0023 | 0.0025 | 95% |
| B–F | 1.345 | 2 | 0.0021 | 0.0021 | 0.0021 | 0.0021 | 0.0022 | 0.0024 | 95% |
| B–F | 1.346 | 2 | 0.0021 | 0.0021 | 0.0021 | 0.0022 | 0.0023 | 0.0025 | 94% |
| B–F | 1.351 | 2 | 0.0021 | 0.0021 | 0.0021 | 0.0022 | 0.0023 | 0.0026 | 94% |
| B–F | 1.351 | 2 | 0.0021 | 0.0021 | 0.0021 | 0.0022 | 0.0023 | 0.0025 | 95% |
| B–F | 1.352 | 2 | 0.0021 | 0.0021 | 0.0021 | 0.0022 | 0.0023 | 0.0025 | 96% |
| B–F | 1.358 | 2 | 0.0022 | 0.0022 | 0.0022 | 0.0023 | 0.0025 | 0.0028 | 96% |
| B–F | 1.364 | 2 | 0.0022 | 0.0022 | 0.0023 | 0.0023 | 0.0025 | 0.0028 | 95% |
| B–F | 1.370 | 2 | 0.0022 | 0.0022 | 0.0023 | 0.0023 | 0.0025 | 0.0028 | 95% |
| B–F | 1.379 | 2 | 0.0023 | 0.0024 | 0.0024 | 0.0025 | 0.0028 | 0.0031 | 96% |
| B–F | 1.398 | 2 | 0.0025 | 0.0026 | 0.0027 | 0.0029 | 0.0033 | 0.0038 | 90% |
| B–F | 1.400 | 2 | 0.0025 | 0.0026 | 0.0027 | 0.0028 | 0.0032 | 0.0037 | 95% |
| B–F | 1.473 | 2 | 0.0034 | 0.0035 | 0.0037 | 0.0042 | 0.0050 | 0.0061 | 89% |
| B–F | 1.481 | 2 | 0.0035 | 0.0036 | 0.0039 | 0.0044 | 0.0054 | 0.0065 | 85% |
| B–F | 1.581 | 2 | 0.0051 | 0.0054 | 0.0063 | 0.0077 | 0.0101 | 0.0128 | 84% |
| B–F | 1.621 | 2 | 0.0058 | 0.0064 | 0.0079 | 0.0100 | 0.0136 | 0.0174 | 76% |
| Na–F | 2.313 | 2 | 0.0067 | 0.0084 | 0.0128 | 0.0178 | 0.0257 | 0.0338 | 60% |
| Na–F | 2.321 | 2 | 0.0071 | 0.0089 | 0.0137 | 0.0191 | 0.0277 | 0.0365 | 58% |
| Na–F | 2.342 | 2 | 0.0073 | 0.0096 | 0.0152 | 0.0215 | 0.0313 | 0.0413 | 60% |
| Na–F | 2.377 | 2 | 0.0074 | 0.0102 | 0.0165 | 0.0234 | 0.0341 | 0.0450 | 49% |
| Na–F | 2.390 | 2 | 0.0077 | 0.0109 | 0.0177 | 0.0252 | 0.0369 | 0.0487 | 46% |
| Na–F | 2.417 | 2 | 0.0080 | 0.0119 | 0.0199 | 0.0285 | 0.0417 | 0.0552 | 36% |
| Na–F | 2.460 | 2 | 0.0088 | 0.0135 | 0.0227 | 0.0326 | 0.0479 | 0.0634 | 31% |
| Na–F | 2.637 | 2 | 0.0125 | 0.0260 | 0.0477 | 0.0701 | 0.1042 | 0.1384 | 2% |
| Sb–F | 1.862 | 2 | 0.0015 | 0.0015 | 0.0016 | 0.0017 | 0.0020 | 0.0023 | 95% |
| Sb–F | 2.056 | 2 | 0.0027 | 0.0030 | 0.0038 | 0.0049 | 0.0067 | 0.0087 | 91% |
| Sb–F | 2.155 | 2 | 0.0033 | 0.0041 | 0.0060 | 0.0082 | 0.0117 | 0.0153 | 72% |

Where a shell is narrow, a measurement sees its thermal σ² and the static variance of its lengths added together. By kind, and split at any gap of over 0.2 Å, these are:

| Pair | Contacts in the primitive cell | Mean length (Å) | Static variance (Å²) | Thermal σ² at 20 K (Å²) | At 300 K | Range of lengths (Å) | Range of σ² at 300 K |
| --- | --- | --- | --- | --- | --- | --- | --- |
| B–F | 32 | 1.407 | 0.0071 | 0.0028 | 0.0034 | 1.344 to 1.621 | 0.0021 to 0.0100 |
| Na–F | 16 | 2.407 | 0.0097 | 0.0082 | 0.0298 | 2.313 to 2.637 | 0.0178 to 0.0701 |
| Sb–F | 6 | 2.024 | 0.0148 | 0.0025 | 0.0049 | 1.862 to 2.155 | 0.0017 to 0.0082 |

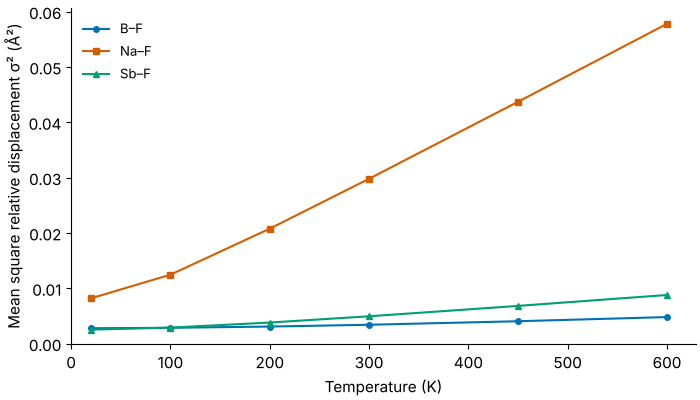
The mean σ² of each kind of near contact in S81. A stiff bond has a small value that rises slowly.

### Pair distribution

Every pair within 13.5 Å adds a Gaussian of variance σ² at its distance. With ρᵢⱼ(r) the pairs of two elements per Å and per atom, each counted from both of its atoms, ρ the atoms per Å³ and w an element's weight, G(r) = Σ wᵢ·wⱼ·ρᵢⱼ(r)/(⟨w⟩²·r) − 4πr·ρ. Here ρ = 1/12.477. For X-rays w is taken as the atomic number, and for neutrons it is the natural element's scattering length in pymatgen's table. At 300 K, in 1/Å²:

| r (Å) | X-rays | neutrons |
| --- | --- | --- |
| 1.20 | −1.19 | −1.18 |
| 1.30 | 0.06 | 1.87 |
| 1.40 | 0.68 | 3.46 |
| 1.50 | −0.99 | −0.31 |
| 1.60 | −1.36 | −1.02 |
| 1.70 | −1.60 | −1.46 |
| 1.80 | −1.11 | −1.60 |
| 1.90 | −0.46 | −1.56 |
| 2.00 | −0.93 | −1.73 |
| 2.10 | −0.23 | −1.48 |
| 2.20 | 1.14 | 0.92 |
| 2.30 | 3.42 | 4.20 |
| 2.40 | 0.68 | 0.17 |
| 2.50 | −0.16 | −0.97 |
| 2.60 | −0.19 | −0.62 |
| 2.70 | −0.21 | −0.25 |
| 2.80 | −0.28 | −0.12 |
| 2.90 | −0.43 | −0.21 |
| 3.00 | −0.66 | −0.39 |
| 3.10 | −0.85 | −0.52 |
| 3.20 | −0.99 | −0.60 |
| 3.30 | −1.07 | −0.64 |
| 3.40 | −1.07 | −0.62 |
| 3.50 | −0.85 | −0.48 |
| 3.60 | −0.60 | −0.26 |
| 3.70 | −0.53 | −0.03 |
| 3.80 | −0.39 | 0.17 |
| 3.90 | −0.06 | 0.30 |
| 4.00 | 0.40 | 0.42 |
| 4.10 | 0.96 | 0.60 |
| 4.20 | 1.42 | 0.88 |
| 4.30 | 1.40 | 1.08 |
| 4.40 | 1.00 | 1.05 |
| 4.50 | 0.65 | 0.88 |
| 4.60 | 0.54 | 0.71 |
| 4.70 | 0.49 | 0.52 |
| 4.80 | 0.26 | 0.26 |
| 4.90 | −0.09 | −0.05 |
| 5.00 | −0.40 | −0.30 |
| 5.10 | −0.58 | −0.40 |
| 5.20 | −0.68 | −0.39 |
| 5.30 | −0.66 | −0.33 |
| 5.40 | −0.42 | −0.21 |
| 5.50 | 0.02 | −0.03 |
| 5.60 | 0.26 | 0.08 |
| 5.70 | −0.01 | −0.01 |
| 5.80 | −0.53 | −0.28 |
| 5.90 | −0.80 | −0.58 |
| 6.00 | −0.68 | −0.77 |
| 6.10 | −0.46 | −0.82 |
| 6.20 | −0.36 | −0.72 |
| 6.30 | −0.24 | −0.50 |
| 6.40 | 0.11 | −0.15 |
| 6.50 | 0.61 | 0.22 |
| 6.60 | 0.94 | 0.50 |
| 6.70 | 0.95 | 0.62 |
| 6.80 | 0.77 | 0.60 |
| 6.90 | 0.52 | 0.49 |
| 7.00 | 0.20 | 0.32 |
| 7.10 | −0.15 | 0.13 |
| 7.20 | −0.43 | 0.01 |
| 7.30 | −0.57 | −0.01 |
| 7.40 | −0.52 | 0.06 |
| 7.50 | −0.27 | 0.18 |
| 7.60 | 0.02 | 0.28 |
| 7.70 | 0.13 | 0.30 |
| 7.80 | 0.01 | 0.21 |
| 7.90 | −0.13 | 0.09 |
| 8.00 | −0.14 | −0.01 |

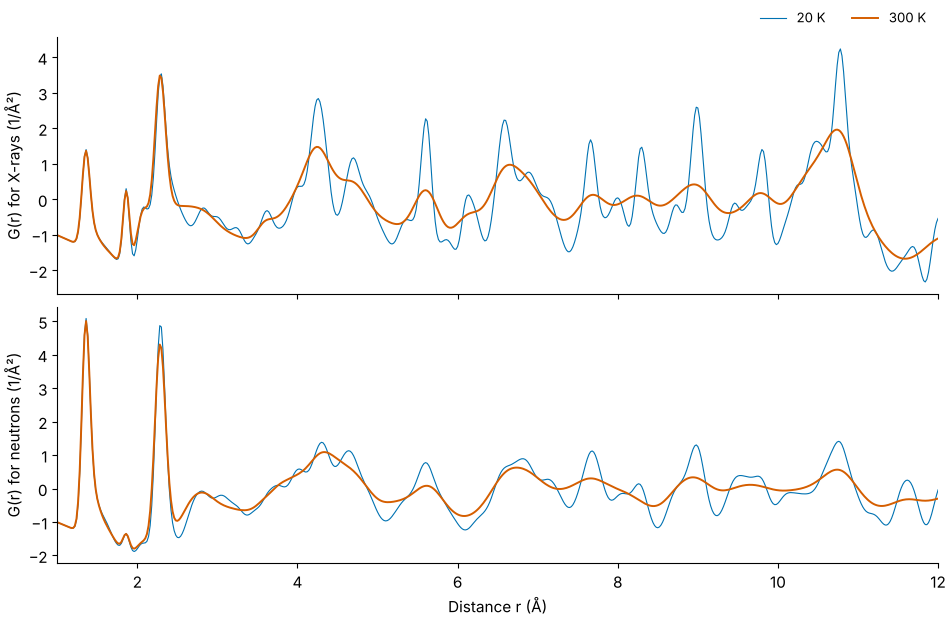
The reduced pair distribution function of S81 at 20 and 300 K, weighted for X-rays and for neutrons. The peaks' widths come from harmonic vibration alone, with no instrument's blur.

### Kinetic energies and isotopes

An atom's kinetic energy K is half of its share of every mode's energy, and its mean force constant is its mass times its mean square angular frequency. K exceeds the classical 3kT/2 by an amount that, when hot, goes as the force constant over the mass, so among one element's sites the stiffest draws the heavy isotopes most. Modes too soft to count elsewhere are given their classical energy here. For a nominal isotope one unit heavier than the element's mean mass m, whether or not it has one, ln β = (K/kT − 3/2)/(m + 1), to first order in the mass. For the first site below at 300 K that is (89.628/25.852 − 1.5)/(10.81 + 1) = 166.55×10⁻³. Between two phases at equilibrium the difference of their 1000 ln β is the vibrational part of the fractionation, per thousand. In the heaviest elements the nucleus's size matters more.

| Element | Atoms | Nearest neighbour (Å) | K at 20 K (meV) | K at 300 K | K at 600 K | Force constant (N/m) | 1000 ln β at 300 K | At 600 K |
| --- | --- | --- | --- | --- | --- | --- | --- | --- |
| B | 2 | 1.344 | 82.715 | 89.628 | 110.182 | 634 | 166.55 | 53.43 |
| B | 2 | 1.345 | 83.704 | 90.033 | 110.232 | 632 | 167.88 | 53.51 |
| B | 2 | 1.352 | 84.925 | 90.267 | 109.769 | 614 | 168.64 | 52.75 |
| B | 2 | 1.351 | 84.615 | 89.997 | 109.614 | 612 | 167.76 | 52.50 |
| F | 2 | 1.364 | 32.475 | 52.120 | 85.278 | 249 | 25.81 | 7.47 |
| F | 2 | 1.345 | 35.031 | 53.331 | 86.090 | 278 | 28.15 | 8.25 |
| F | 2 | 1.398 | 32.572 | 51.001 | 84.422 | 217 | 23.64 | 6.64 |
| F | 2 | 1.358 | 32.524 | 52.088 | 85.274 | 249 | 25.74 | 7.46 |
| F | 2 | 1.473 | 35.553 | 52.073 | 84.854 | 228 | 25.72 | 7.06 |
| F | 2 | 1.344 | 33.659 | 52.987 | 85.903 | 272 | 27.48 | 8.07 |
| F | 2 | 1.346 | 33.865 | 52.898 | 85.842 | 270 | 27.31 | 8.01 |
| F | 2 | 1.862 | 29.918 | 49.122 | 83.247 | 178 | 20.01 | 5.50 |
| F | 2 | 1.351 | 33.041 | 52.550 | 85.610 | 261 | 26.64 | 7.79 |
| F | 2 | 1.351 | 34.326 | 52.954 | 85.830 | 268 | 27.42 | 8.00 |
| F | 2 | 1.581 | 31.100 | 48.663 | 82.835 | 163 | 19.12 | 5.11 |
| F | 2 | 1.379 | 33.745 | 52.040 | 85.111 | 241 | 25.65 | 7.31 |
| F | 2 | 1.481 | 30.044 | 48.838 | 82.999 | 169 | 19.46 | 5.26 |
| F | 2 | 1.370 | 32.765 | 52.184 | 85.299 | 249 | 25.93 | 7.49 |
| F | 2 | 1.400 | 33.144 | 51.438 | 84.675 | 226 | 24.49 | 6.88 |
| F | 2 | 1.352 | 33.296 | 52.709 | 85.704 | 265 | 26.95 | 7.88 |
| Na | 2 | 2.313 | 14.668 | 40.812 | 78.593 | 38 | 3.28 | 0.84 |
| Sb | 2 | 1.862 | 13.200 | 41.642 | 79.105 | 309 | 0.90 | 0.24 |

## Limits

As a test, six supercells were drawn from the harmonic phonons' own distribution of displacements, with zero-point motion. This is the rms force that the harmonic constants miss in them, as a share of the whole, at the first of 100, 300 and 600 K where it passes 40%. The test's supercell is smaller than the phonons', and has harmonic constants of its own. A large share need not shift an element's mean frequency much.

| T (K) | All atoms of S81 | B | F | Na | Sb |
| --- | --- | --- | --- | --- | --- |
| 300 | 51% | 34% | 60% | 49% | 43% |

The motion is harmonic, so the peaks are symmetric. These values have no error bar of their own. With the force constants interpolated between the supercell's own wave vectors, S81 has imaginary modes down to 0.08i THz, which are left out of any sum that meets them. At q = (−2/13, −2/13, −1/13) in the conventional cell's reciprocal axes, interpolation gives 0.08i THz, and a supercell that holds that wave vector gives 0.40 THz. So that mode is an artefact of the interpolation. In S81 51% of the rms force at 300 K isn't harmonic, so its values at that temperature and above are rough. No separate long-range electric term is added to the phonons, so the splitting of longitudinal from transverse optical modes is missing at Γ and rough near it. Neutrons are strongly absorbed by natural B, and that absorption is left out.
